# The electronic structure of TbNd2Zr3, state by state (part 1 of 2)

TbNd2Zr3 is treated as an alloy, with no charges. A search with a learned interatomic potential found its low states, of which a few were chosen to stand for the rest. The states were relaxed in DFT (VASP 6.6.1, r²SCAN+rVV10, PAW, a cutoff of 600 eV, no spin-orbit coupling and no U), keeping their symmetry. They were picked by the potential's energies, as the lowest states of the close polymorphs and of some unlike ones, with samples of the orderings, so some low states are left out. The relaxations used a coarser k-mesh than the final energies and bands. The 4f electrons of Nd and Tb were held in the core. A structure is given by its space group, its conventional cell in Å and degrees, and one atom of each site, with its Wyckoff position and fractional coordinates. Wave vectors and meshes refer to the primitive cell that was calculated, which isn't always the one printed. An atom's neighbours are those within 1.2 times the distance of its nearest, with each distance scaled by the two atoms' covalent radii, and any within the sum of those radii.

F1-1, one ordering of polymorph F1, has 24 atoms in the cell that was calculated.
Its relaxation, from the learned potential's structure, with the volume in Å³/atom, the pressure in GPa, the largest force in eV/Å and the energy in meV/atom above the last step's:
27.848 +1.19 0.181 +5.49
28.408 +0.14 0.191 +1.64
28.728 +0.07 0.077 -2.36
28.771 -0.02 0.050 -2.57
28.743 -0.02 0.009 -2.69
28.743 +0.05 0.099 +0.80
29.322 -0.88 0.099 +2.47
28.777 -0.02 0.043 +0.10
28.761 0.00 0.018 0.00
Relaxed:
Pbcm; a 24.144, b 5.503, c 5.195, α 90.0, β 90.0, γ 90.0
Tb 4d 0.744 0.526 0.250
Nd 4d 0.948 0.498 0.250
Nd 4d 0.847 0.002 0.250
Zr 4d 0.467 0.922 0.750
Zr 4d 0.664 0.424 0.750
Zr 4d 0.399 0.419 0.750
Tb has 11 neighbours at 3.14–3.82 Å; Nd has 12 neighbours at 3.55–3.82 Å; Zr has 11 or 12 neighbours at 3.12–3.59 Å.

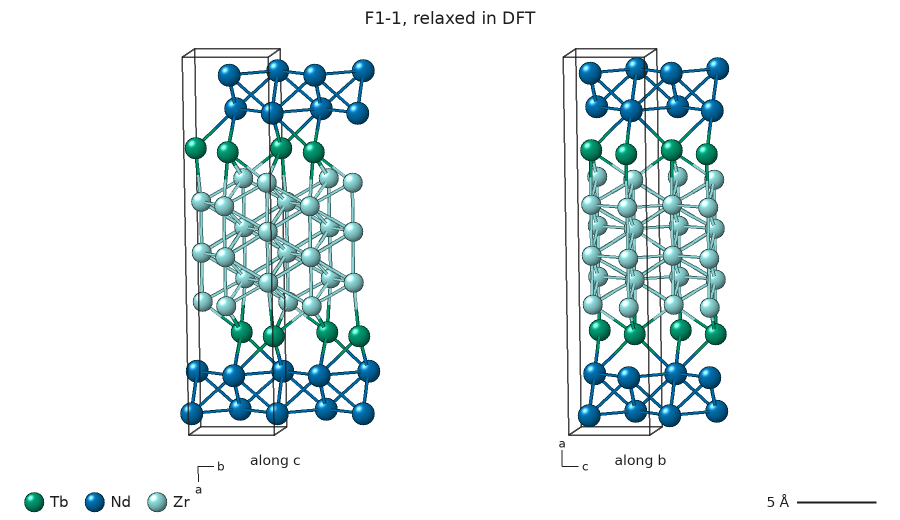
F1-1, relaxed in DFT, seen along c (left) and along b (right), with its conventional cell outlined.

Volume 28.76 Å³/atom. Energy 0.0 meV/atom above DFT's lowest, where the learned potential had 0.0 above its own lowest of these.
On the final k-mesh, 7×6×2, the largest force is 0.018 eV/Å.
It is a metal, with 1.043 states per eV and atom at the Fermi level, whose weight in the atoms' spheres is 36% Nd d, 31% Zr d, 16% Tb d, 7% Tb p and 4% Nd p.
The relaxation and the bands in r²SCAN+rVV10 took 14001 s on 16 CPU cores (AMD EPYC).
The bands nearest the Fermi level, in eV from it:
Γ: -0.84 -0.81 -0.81 -0.76 -0.52 -0.50 -0.41 -0.21 0.01 0.13 0.38 0.39 0.39 0.46 0.48 0.50
X: -0.84 -0.82 -0.82 -0.65 -0.58 -0.55 -0.30 -0.15 -0.03 0.00 0.21 0.39 0.45 0.50 0.52 0.55
S: -0.62 -0.59 -0.59 -0.28 -0.28 -0.10 -0.10 0.05 0.05 0.10 0.10 0.20 0.20 0.28 0.28 0.34
Y: -0.62 -0.44 -0.44 -0.37 -0.37 -0.10 -0.10 0.03 0.03 0.10 0.10 0.21 0.21 0.28 0.28 0.34
Z: -0.48 -0.31 -0.31 -0.26 -0.26 -0.15 -0.15 -0.08 -0.08 0.00 0.00 0.08 0.08 0.10 0.10 0.17
U: -0.42 -0.38 -0.38 -0.20 -0.20 -0.18 -0.18 -0.08 -0.08 -0.03 -0.03 0.05 0.05 0.06 0.06 0.10
R: -0.44 -0.44 -0.44 0.01 0.01 0.01 0.01 0.32 0.32 0.32 0.32 0.50 0.50 0.50 0.50 0.71
T: -0.43 -0.43 -0.43 -0.03 -0.03 -0.03 -0.03 0.29 0.29 0.29 0.29 0.57 0.57 0.57 0.57 0.77
0.1 of the way from Γ to X: -0.83 -0.81 -0.81 -0.76 -0.54 -0.48 -0.41 -0.21 0.01 0.13 0.37 0.39 0.39 0.46 0.50 0.51
0.2 of the way from Γ to X: -0.83 -0.83 -0.81 -0.74 -0.56 -0.46 -0.42 -0.21 0.01 0.12 0.35 0.39 0.39 0.45 0.50 0.54
0.3 of the way from Γ to X: -0.84 -0.83 -0.81 -0.72 -0.58 -0.43 -0.43 -0.20 0.00 0.10 0.32 0.39 0.40 0.46 0.50 0.57
0.4 of the way from Γ to X: -0.84 -0.83 -0.82 -0.70 -0.60 -0.44 -0.41 -0.19 0.00 0.09 0.30 0.39 0.41 0.47 0.50 0.57
0.5 of the way from Γ to X: -0.84 -0.83 -0.82 -0.68 -0.61 -0.46 -0.38 -0.18 -0.01 0.07 0.27 0.39 0.41 0.48 0.50 0.57
0.6 of the way from Γ to X: -0.84 -0.83 -0.82 -0.66 -0.63 -0.48 -0.36 -0.17 -0.02 0.05 0.25 0.39 0.42 0.49 0.50 0.57
0.7 of the way from Γ to X: -0.84 -0.83 -0.82 -0.64 -0.64 -0.50 -0.34 -0.17 -0.02 0.03 0.24 0.39 0.43 0.50 0.50 0.56
0.8 of the way from Γ to X: -0.84 -0.82 -0.82 -0.65 -0.61 -0.52 -0.32 -0.16 -0.03 0.01 0.22 0.39 0.44 0.50 0.51 0.56
0.9 of the way from Γ to X: -0.84 -0.82 -0.82 -0.65 -0.59 -0.54 -0.31 -0.15 -0.03 0.00 0.22 0.39 0.45 0.50 0.52 0.55
0.1 of the way from X to S: -0.83 -0.82 -0.81 -0.65 -0.58 -0.56 -0.30 -0.15 -0.05 -0.01 0.21 0.41 0.42 0.50 0.53 0.55
0.2 of the way from X to S: -0.83 -0.82 -0.74 -0.63 -0.58 -0.55 -0.31 -0.13 -0.10 -0.04 0.22 0.34 0.46 0.49 0.55 0.57
0.3 of the way from X to S: -0.80 -0.79 -0.64 -0.59 -0.55 -0.52 -0.30 -0.18 -0.12 -0.08 0.22 0.22 0.49 0.51 0.53 0.63
0.4 of the way from X to S: -0.73 -0.73 -0.55 -0.54 -0.51 -0.47 -0.30 -0.25 -0.12 -0.12 0.09 0.23 0.44 0.50 0.59 0.65
0.5 of the way from X to S: -0.67 -0.64 -0.50 -0.48 -0.46 -0.40 -0.29 -0.28 -0.17 -0.15 0.00 0.18 0.37 0.52 0.61 0.66
0.6 of the way from X to S: -0.64 -0.52 -0.50 -0.44 -0.40 -0.36 -0.28 -0.28 -0.24 -0.14 -0.02 0.06 0.37 0.53 0.54 0.58
0.7 of the way from X to S: -0.50 -0.50 -0.43 -0.43 -0.35 -0.35 -0.30 -0.25 -0.23 -0.07 -0.02 0.03 0.37 0.46 0.47 0.48
0.8 of the way from X to S: -0.52 -0.51 -0.48 -0.38 -0.32 -0.25 -0.23 -0.22 -0.15 0.00 0.04 0.15 0.26 0.35 0.42 0.44
0.9 of the way from X to S: -0.59 -0.56 -0.56 -0.30 -0.27 -0.26 -0.06 -0.05 -0.04 0.06 0.12 0.17 0.22 0.26 0.35 0.35
0.1 of the way from S to Y: -0.62 -0.58 -0.58 -0.29 -0.29 -0.10 -0.10 0.05 0.05 0.10 0.10 0.20 0.20 0.28 0.28 0.34
0.2 of the way from S to Y: -0.62 -0.57 -0.57 -0.29 -0.29 -0.10 -0.10 0.05 0.05 0.10 0.10 0.20 0.20 0.28 0.28 0.34
0.3 of the way from S to Y: -0.62 -0.56 -0.56 -0.30 -0.30 -0.10 -0.10 0.05 0.05 0.10 0.10 0.20 0.20 0.28 0.28 0.34
0.4 of the way from S to Y: -0.62 -0.54 -0.54 -0.30 -0.30 -0.10 -0.10 0.04 0.04 0.10 0.10 0.20 0.20 0.28 0.28 0.34
0.5 of the way from S to Y: -0.62 -0.52 -0.52 -0.32 -0.32 -0.10 -0.10 0.04 0.04 0.10 0.10 0.20 0.20 0.28 0.28 0.34
0.6 of the way from S to Y: -0.62 -0.50 -0.50 -0.33 -0.33 -0.10 -0.10 0.04 0.04 0.10 0.10 0.20 0.20 0.28 0.28 0.34
0.7 of the way from S to Y: -0.62 -0.48 -0.48 -0.34 -0.34 -0.10 -0.10 0.04 0.04 0.10 0.10 0.21 0.21 0.28 0.28 0.34
0.8 of the way from S to Y: -0.62 -0.46 -0.46 -0.35 -0.35 -0.10 -0.10 0.03 0.03 0.10 0.10 0.21 0.21 0.28 0.28 0.34
0.9 of the way from S to Y: -0.62 -0.45 -0.45 -0.36 -0.36 -0.10 -0.10 0.03 0.03 0.10 0.10 0.21 0.21 0.28 0.28 0.34
0.1 of the way from Y to Γ: -0.57 -0.49 -0.40 -0.37 -0.34 -0.26 -0.07 -0.05 -0.04 0.06 0.12 0.17 0.22 0.24 0.35 0.36
0.2 of the way from Y to Γ: -0.50 -0.47 -0.41 -0.36 -0.35 -0.32 -0.23 -0.22 -0.16 0.00 0.04 0.13 0.26 0.34 0.42 0.45
0.3 of the way from Y to Γ: -0.56 -0.45 -0.41 -0.39 -0.36 -0.31 -0.31 -0.29 -0.24 -0.07 -0.04 0.03 0.38 0.47 0.47 0.49
0.4 of the way from Y to Γ: -0.62 -0.56 -0.44 -0.39 -0.38 -0.37 -0.35 -0.29 -0.22 -0.04 -0.03 -0.01 0.40 0.52 0.55 0.59
0.5 of the way from Y to Γ: -0.68 -0.64 -0.48 -0.47 -0.42 -0.41 -0.37 -0.37 -0.15 -0.01 0.03 0.10 0.40 0.51 0.59 0.65
0.6 of the way from Y to Γ: -0.75 -0.66 -0.58 -0.50 -0.48 -0.43 -0.42 -0.35 -0.09 0.03 0.12 0.21 0.40 0.49 0.57 0.63
0.7 of the way from Y to Γ: -0.78 -0.69 -0.68 -0.59 -0.50 -0.47 -0.43 -0.31 -0.05 0.07 0.22 0.29 0.41 0.46 0.56 0.56
0.8 of the way from Y to Γ: -0.80 -0.78 -0.72 -0.69 -0.51 -0.49 -0.42 -0.27 -0.02 0.10 0.31 0.34 0.43 0.44 0.51 0.54
0.9 of the way from Y to Γ: -0.83 -0.81 -0.78 -0.75 -0.52 -0.50 -0.41 -0.23 0.00 0.12 0.37 0.37 0.40 0.46 0.49 0.51
0.1 of the way from Γ to Z: -0.81 -0.80 -0.79 -0.76 -0.51 -0.50 -0.41 -0.27 -0.01 0.12 0.34 0.35 0.40 0.43 0.48 0.50
0.2 of the way from Γ to Z: -0.83 -0.77 -0.74 -0.72 -0.50 -0.48 -0.43 -0.39 -0.06 0.06 0.26 0.29 0.37 0.42 0.44 0.48
0.3 of the way from Γ to Z: -0.80 -0.79 -0.65 -0.62 -0.53 -0.49 -0.45 -0.44 -0.09 -0.03 0.15 0.23 0.30 0.37 0.44 0.45
0.4 of the way from Γ to Z: -0.86 -0.68 -0.61 -0.54 -0.52 -0.46 -0.45 -0.40 -0.12 -0.10 0.04 0.18 0.23 0.27 0.36 0.43
0.5 of the way from Γ to Z: -0.74 -0.63 -0.55 -0.45 -0.43 -0.43 -0.37 -0.36 -0.16 -0.07 -0.05 0.11 0.14 0.17 0.28 0.39
0.6 of the way from Γ to Z: -0.62 -0.59 -0.46 -0.44 -0.38 -0.38 -0.26 -0.24 -0.12 -0.08 -0.04 0.01 0.05 0.09 0.22 0.32
0.7 of the way from Γ to Z: -0.58 -0.48 -0.44 -0.43 -0.32 -0.24 -0.20 -0.14 -0.07 -0.06 -0.03 -0.03 -0.02 -0.01 0.20 0.21
0.8 of the way from Γ to Z: -0.45 -0.44 -0.39 -0.29 -0.27 -0.26 -0.12 -0.12 -0.11 -0.08 -0.05 -0.03 0.00 0.08 0.13 0.17
0.9 of the way from Γ to Z: -0.46 -0.32 -0.29 -0.26 -0.22 -0.19 -0.17 -0.14 -0.14 -0.05 0.05 0.06 0.06 0.08 0.10 0.14
0.1 of the way from Z to U: -0.48 -0.31 -0.31 -0.26 -0.26 -0.15 -0.15 -0.08 -0.08 0.00 0.00 0.08 0.08 0.10 0.10 0.18
0.2 of the way from Z to U: -0.48 -0.31 -0.31 -0.26 -0.26 -0.15 -0.15 -0.08 -0.08 -0.01 -0.01 0.07 0.07 0.10 0.10 0.18
0.3 of the way from Z to U: -0.47 -0.32 -0.32 -0.25 -0.25 -0.15 -0.15 -0.08 -0.08 -0.01 -0.01 0.06 0.06 0.10 0.10 0.19
0.4 of the way from Z to U: -0.47 -0.32 -0.32 -0.25 -0.25 -0.15 -0.15 -0.08 -0.08 -0.01 -0.01 0.06 0.06 0.10 0.10 0.18
0.5 of the way from Z to U: -0.46 -0.33 -0.33 -0.24 -0.24 -0.16 -0.16 -0.08 -0.08 -0.01 -0.01 0.05 0.05 0.10 0.10 0.16
0.6 of the way from Z to U: -0.46 -0.34 -0.34 -0.23 -0.23 -0.16 -0.16 -0.08 -0.08 -0.02 -0.02 0.04 0.04 0.10 0.10 0.13
0.7 of the way from Z to U: -0.45 -0.35 -0.35 -0.22 -0.22 -0.16 -0.16 -0.08 -0.08 -0.02 -0.02 0.04 0.04 0.09 0.09 0.12
0.8 of the way from Z to U: -0.44 -0.36 -0.36 -0.21 -0.21 -0.17 -0.17 -0.08 -0.08 -0.03 -0.03 0.04 0.04 0.08 0.08 0.11
0.9 of the way from Z to U: -0.43 -0.37 -0.37 -0.20 -0.20 -0.17 -0.17 -0.08 -0.08 -0.03 -0.03 0.04 0.04 0.07 0.07 0.10
0.1 of the way from U to R: -0.41 -0.36 -0.36 -0.25 -0.25 -0.17 -0.17 -0.07 -0.07 -0.04 -0.04 0.03 0.03 0.12 0.12 0.18
0.2 of the way from U to R: -0.41 -0.35 -0.35 -0.32 -0.32 -0.14 -0.14 -0.07 -0.07 0.00 0.00 0.07 0.07 0.21 0.21 0.24
0.3 of the way from U to R: -0.46 -0.36 -0.36 -0.29 -0.29 -0.12 -0.12 -0.04 -0.04 0.07 0.07 0.12 0.12 0.29 0.29 0.31
0.4 of the way from U to R: -0.46 -0.40 -0.40 -0.23 -0.23 -0.12 -0.12 0.01 0.01 0.15 0.15 0.16 0.16 0.40 0.40 0.41
0.5 of the way from U to R: -0.47 -0.43 -0.43 -0.15 -0.15 -0.11 -0.11 0.02 0.02 0.23 0.23 0.25 0.25 0.48 0.48 0.52
0.6 of the way from U to R: -0.49 -0.41 -0.41 -0.14 -0.14 -0.07 -0.07 0.07 0.07 0.31 0.31 0.33 0.33 0.52 0.52 0.58
0.7 of the way from U to R: -0.50 -0.36 -0.36 -0.17 -0.17 0.01 0.01 0.15 0.15 0.31 0.31 0.40 0.40 0.55 0.55 0.61
0.8 of the way from U to R: -0.50 -0.35 -0.35 -0.14 -0.14 0.06 0.06 0.24 0.24 0.30 0.30 0.43 0.43 0.57 0.57 0.64
0.9 of the way from U to R: -0.47 -0.39 -0.39 -0.06 -0.06 0.06 0.06 0.30 0.30 0.30 0.30 0.45 0.45 0.55 0.55 0.68
0.1 of the way from R to T: -0.44 -0.44 -0.44 0.01 0.01 0.01 0.01 0.32 0.32 0.32 0.32 0.50 0.50 0.50 0.50 0.71
0.2 of the way from R to T: -0.44 -0.44 -0.44 0.01 0.01 0.01 0.01 0.31 0.31 0.31 0.31 0.51 0.51 0.51 0.51 0.71
0.3 of the way from R to T: -0.44 -0.44 -0.44 0.00 0.00 0.00 0.00 0.31 0.31 0.31 0.31 0.51 0.51 0.51 0.51 0.72
0.4 of the way from R to T: -0.43 -0.43 -0.43 -0.01 -0.01 -0.01 -0.01 0.30 0.30 0.30 0.30 0.52 0.52 0.52 0.52 0.73
0.5 of the way from R to T: -0.43 -0.43 -0.43 -0.01 -0.01 -0.01 -0.01 0.30 0.30 0.30 0.30 0.53 0.53 0.53 0.53 0.74
0.6 of the way from R to T: -0.43 -0.43 -0.43 -0.02 -0.02 -0.02 -0.02 0.29 0.29 0.29 0.29 0.54 0.54 0.54 0.54 0.75
0.7 of the way from R to T: -0.43 -0.43 -0.43 -0.03 -0.03 -0.03 -0.03 0.29 0.29 0.29 0.29 0.55 0.55 0.55 0.55 0.76
0.8 of the way from R to T: -0.43 -0.43 -0.43 -0.03 -0.03 -0.03 -0.03 0.29 0.29 0.29 0.29 0.56 0.56 0.56 0.56 0.76
0.9 of the way from R to T: -0.43 -0.43 -0.43 -0.03 -0.03 -0.03 -0.03 0.29 0.29 0.29 0.29 0.56 0.56 0.56 0.56 0.77
0.1 of the way from T to Z: -0.46 -0.40 -0.40 -0.06 -0.06 -0.05 -0.05 0.27 0.27 0.31 0.31 0.51 0.51 0.63 0.63 0.73
0.2 of the way from T to Z: -0.48 -0.38 -0.38 -0.11 -0.11 -0.09 -0.09 0.26 0.26 0.33 0.33 0.47 0.47 0.63 0.63 0.73
0.3 of the way from T to Z: -0.49 -0.39 -0.39 -0.20 -0.20 -0.10 -0.10 0.24 0.24 0.31 0.31 0.45 0.45 0.58 0.58 0.61
0.4 of the way from T to Z: -0.49 -0.42 -0.42 -0.29 -0.29 -0.09 -0.09 0.20 0.20 0.25 0.25 0.39 0.39 0.52 0.52 0.55
0.5 of the way from T to Z: -0.48 -0.45 -0.45 -0.35 -0.35 -0.06 -0.06 0.15 0.15 0.17 0.17 0.27 0.27 0.46 0.46 0.49
0.6 of the way from T to Z: -0.47 -0.41 -0.41 -0.33 -0.33 -0.05 -0.05 0.08 0.08 0.09 0.09 0.15 0.15 0.35 0.35 0.40
0.7 of the way from T to Z: -0.51 -0.35 -0.35 -0.27 -0.27 -0.09 -0.09 -0.01 -0.01 0.05 0.05 0.09 0.09 0.24 0.24 0.31
0.8 of the way from T to Z: -0.52 -0.31 -0.31 -0.22 -0.22 -0.14 -0.14 -0.06 -0.06 0.04 0.04 0.07 0.07 0.16 0.16 0.26
0.9 of the way from T to Z: -0.49 -0.31 -0.31 -0.24 -0.24 -0.16 -0.16 -0.07 -0.07 0.02 0.02 0.08 0.08 0.10 0.10 0.20
0.1 of the way from X to U: -0.83 -0.82 -0.80 -0.65 -0.59 -0.57 -0.31 -0.15 -0.09 -0.03 0.20 0.36 0.46 0.49 0.51 0.55
0.2 of the way from X to U: -0.82 -0.80 -0.76 -0.63 -0.62 -0.62 -0.32 -0.22 -0.15 -0.09 0.18 0.30 0.47 0.47 0.48 0.52
0.3 of the way from X to U: -0.80 -0.77 -0.69 -0.69 -0.68 -0.58 -0.33 -0.31 -0.16 -0.13 0.14 0.23 0.41 0.42 0.45 0.46
0.4 of the way from X to U: -0.78 -0.76 -0.71 -0.69 -0.57 -0.51 -0.39 -0.27 -0.21 -0.11 0.10 0.18 0.24 0.35 0.41 0.42
0.5 of the way from X to U: -0.76 -0.70 -0.69 -0.58 -0.44 -0.41 -0.40 -0.22 -0.20 -0.08 0.04 0.07 0.14 0.26 0.28 0.37
0.6 of the way from X to U: -0.69 -0.65 -0.64 -0.45 -0.38 -0.30 -0.30 -0.19 -0.15 -0.06 -0.05 -0.01 0.10 0.14 0.22 0.32
0.7 of the way from X to U: -0.60 -0.59 -0.56 -0.33 -0.33 -0.24 -0.20 -0.17 -0.11 -0.08 -0.06 0.00 0.06 0.09 0.16 0.23
0.8 of the way from X to U: -0.48 -0.45 -0.36 -0.29 -0.28 -0.22 -0.18 -0.15 -0.14 -0.08 -0.07 0.03 0.04 0.06 0.11 0.20
0.9 of the way from X to U: -0.40 -0.33 -0.31 -0.24 -0.23 -0.22 -0.14 -0.12 -0.11 -0.08 -0.06 -0.05 -0.02 0.10 0.14 0.18
0.1 of the way from Y to T: -0.62 -0.45 -0.45 -0.39 -0.39 -0.10 -0.10 0.01 0.01 0.10 0.10 0.15 0.15 0.34 0.34 0.38
0.2 of the way from Y to T: -0.66 -0.50 -0.50 -0.42 -0.42 -0.08 -0.08 -0.01 -0.01 0.07 0.07 0.18 0.18 0.38 0.38 0.44
0.3 of the way from Y to T: -0.71 -0.57 -0.57 -0.43 -0.43 -0.10 -0.10 -0.03 -0.03 0.14 0.14 0.23 0.23 0.40 0.40 0.49
0.4 of the way from Y to T: -0.70 -0.58 -0.58 -0.43 -0.43 -0.13 -0.13 0.04 0.04 0.22 0.22 0.30 0.30 0.42 0.42 0.52
0.5 of the way from Y to T: -0.61 -0.53 -0.53 -0.44 -0.44 -0.08 -0.08 0.12 0.12 0.26 0.26 0.42 0.42 0.45 0.45 0.55
0.6 of the way from Y to T: -0.55 -0.45 -0.45 -0.39 -0.39 -0.01 -0.01 0.19 0.19 0.28 0.28 0.41 0.41 0.56 0.56 0.62
0.7 of the way from Y to T: -0.49 -0.41 -0.41 -0.24 -0.24 0.02 0.02 0.18 0.18 0.33 0.33 0.40 0.40 0.62 0.62 0.66
0.8 of the way from Y to T: -0.50 -0.34 -0.34 -0.10 -0.10 -0.03 -0.03 0.18 0.18 0.38 0.38 0.43 0.43 0.66 0.66 0.69
0.9 of the way from Y to T: -0.55 -0.32 -0.32 -0.09 -0.09 -0.01 -0.01 0.22 0.22 0.36 0.36 0.48 0.48 0.65 0.65 0.73
0.1 of the way from S to R: -0.66 -0.56 -0.56 -0.34 -0.34 -0.10 -0.10 0.02 0.02 0.10 0.10 0.16 0.16 0.34 0.34 0.38
0.2 of the way from S to R: -0.72 -0.52 -0.52 -0.44 -0.44 -0.11 -0.11 -0.02 -0.02 0.06 0.06 0.21 0.21 0.39 0.39 0.44
0.3 of the way from S to R: -0.69 -0.53 -0.53 -0.45 -0.45 -0.14 -0.14 -0.07 -0.07 0.13 0.13 0.29 0.29 0.41 0.41 0.48
0.4 of the way from S to R: -0.62 -0.54 -0.54 -0.40 -0.40 -0.18 -0.18 -0.06 -0.06 0.21 0.21 0.38 0.38 0.46 0.46 0.52
0.5 of the way from S to R: -0.57 -0.46 -0.46 -0.39 -0.39 -0.14 -0.14 0.00 0.00 0.27 0.27 0.46 0.46 0.53 0.53 0.55
0.6 of the way from S to R: -0.52 -0.43 -0.43 -0.29 -0.29 -0.04 -0.04 0.06 0.06 0.25 0.25 0.50 0.50 0.56 0.56 0.63
0.7 of the way from S to R: -0.46 -0.41 -0.41 -0.16 -0.16 0.06 0.06 0.12 0.12 0.20 0.20 0.49 0.49 0.59 0.59 0.65
0.8 of the way from S to R: -0.49 -0.31 -0.31 -0.12 -0.12 0.09 0.09 0.20 0.20 0.21 0.21 0.49 0.49 0.59 0.59 0.64
0.9 of the way from S to R: -0.55 -0.31 -0.31 -0.10 -0.10 0.08 0.08 0.26 0.26 0.30 0.30 0.48 0.48 0.55 0.55 0.66
The density of states per eV and atom, smeared by 0.1 eV, against the energy in eV from the Fermi level. An orbital's share counts only what lies in the atoms' spheres. Energies with no states are left out. Columns: total, Zr s, Zr d, Nd d, Tb d.
-5.6: 0.02 0.01 0.00 0.00 0.00
-5.4: 0.04 0.02 0.00 0.00 0.00
-5.2: 0.03 0.01 0.00 0.00 0.00
-5.0: 0.03 0.01 0.00 0.00 0.00
-4.8: 0.10 0.04 0.00 0.00 0.00
-4.6: 0.06 0.02 0.00 0.00 0.00
-4.4: 0.04 0.02 0.00 0.00 0.00
-4.2: 0.14 0.05 0.00 0.00 0.00
-4.0: 0.14 0.04 0.00 0.00 0.00
-3.8: 0.10 0.03 0.00 0.00 0.00
-3.6: 0.21 0.06 0.01 0.00 0.00
-3.4: 0.22 0.05 0.01 0.00 0.00
-3.2: 0.29 0.07 0.02 0.00 0.00
-3.0: 0.47 0.09 0.06 0.00 0.01
-2.8: 0.64 0.10 0.11 0.00 0.01
-2.6: 0.61 0.08 0.10 0.01 0.01
-2.4: 0.75 0.08 0.14 0.01 0.03
-2.2: 1.06 0.08 0.22 0.02 0.05
-2.0: 0.91 0.05 0.17 0.04 0.04
-1.8: 1.12 0.04 0.19 0.09 0.06
-1.6: 1.05 0.03 0.16 0.10 0.06
-1.4: 1.27 0.02 0.21 0.13 0.08
-1.2: 1.31 0.02 0.23 0.15 0.09
-1.0: 1.33 0.01 0.25 0.16 0.10
-0.8: 1.27 0.01 0.25 0.16 0.09
-0.6: 1.29 0.01 0.24 0.18 0.09
-0.4: 1.29 0.01 0.21 0.22 0.09
-0.2: 1.13 0.01 0.17 0.20 0.09
0.0: 1.01 0.01 0.16 0.18 0.08
0.2: 1.07 0.01 0.17 0.19 0.09
0.4: 1.46 0.01 0.29 0.23 0.12
0.6: 1.56 0.01 0.35 0.22 0.13
0.8: 1.55 0.01 0.34 0.23 0.13
1.0: 1.65 0.01 0.36 0.25 0.16
1.2: 1.71 0.01 0.41 0.23 0.16
1.4: 1.55 0.01 0.36 0.24 0.14
1.6: 1.34 0.01 0.35 0.21 0.12
1.8: 1.32 0.01 0.35 0.21 0.14
2.0: 1.15 0.01 0.32 0.19 0.13
2.2: 1.09 0.00 0.29 0.20 0.13
2.4: 0.95 0.00 0.20 0.24 0.12
2.6: 1.06 0.00 0.23 0.27 0.14
2.8: 0.93 0.00 0.23 0.23 0.13

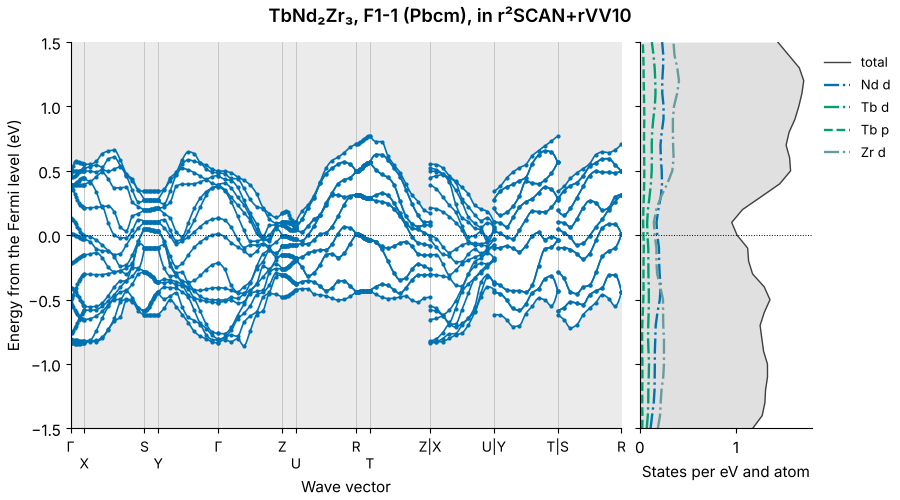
Bands and density of states of F1-1, in its cell of 24 atoms. It is a metal. Dots are calculated levels and lines join them in order of energy; only 16 bands round the Fermi level were kept, and any others lie in the grey areas.

F1-204, an ordering of polymorph F1, has 48 atoms in the cell that was calculated.
Its relaxation, from the learned potential's structure, with the volume in Å³/atom, the pressure in GPa, the largest force in eV/Å and the energy in meV/atom above the last step's:
27.092 +0.27 1.188 +142.97
27.637 -0.90 1.168 +140.87
27.577 -0.62 0.951 +104.53
27.625 -0.43 0.624 +75.63
27.615 -0.03 0.351 +55.59
27.729 +0.04 0.235 +46.03
27.856 +0.09 0.161 +41.34
27.944 +0.04 0.246 +38.41
28.023 +0.04 0.272 +35.49
28.096 +0.07 0.436 +32.65
28.168 +0.13 0.549 +29.92
28.239 +0.22 0.673 +27.57
28.315 +0.29 0.705 +25.55
28.390 +0.36 0.774 +23.58
28.476 +0.40 0.764 +21.70
28.558 +0.41 0.768 +19.78
28.661 +0.32 0.649 +17.32
28.747 +0.23 0.564 +14.58
28.747 +0.23 0.565 +14.58
28.251 +1.06 0.561 +15.48
28.750 +0.17 0.386 +6.61
28.763 +0.09 0.172 +1.74
28.773 -0.01 0.169 +0.75
28.781 -0.07 0.092 +0.25
28.792 -0.01 0.040 +0.08
28.782 -0.01 0.016 0.00
Relaxed:
P1; a 7.571, b 7.574, c 24.134, α 89.9, β 89.9, γ 86.7
Tb 0.638 0.635 0.931
Tb 0.881 0.869 0.033
Tb 0.365 0.866 0.440
Tb 0.108 0.607 0.930
Tb 0.135 0.139 0.931
Tb 0.369 0.381 0.033
Tb 0.864 0.363 0.441
Tb 0.124 0.126 0.337
Nd 0.611 0.111 0.934
Nd 0.378 0.879 0.239
Nd 0.365 0.865 0.030
Nd 0.622 0.627 0.132
Nd 0.888 0.888 0.440
Nd 0.631 0.131 0.336
Nd 0.877 0.879 0.236
Nd 0.620 0.120 0.130
Nd 0.626 0.624 0.335
Nd 0.874 0.373 0.234
Nd 0.882 0.381 0.037
Nd 0.127 0.121 0.132
Nd 0.389 0.390 0.439
Nd 0.122 0.623 0.335
Nd 0.373 0.370 0.236
Nd 0.134 0.634 0.135
Zr 0.335 0.836 0.851
Zr 0.584 0.084 0.787
Zr 0.665 0.665 0.523
Zr 0.336 0.836 0.585
Zr 0.913 0.913 0.721
Zr 0.587 0.087 0.653
Zr 0.913 0.911 0.851
Zr 0.664 0.664 0.788
Zr 0.588 0.089 0.523
Zr 0.916 0.916 0.587
Zr 0.337 0.837 0.720
Zr 0.663 0.664 0.654
Zr 0.835 0.335 0.850
Zr 0.084 0.584 0.787
Zr 0.165 0.164 0.523
Zr 0.836 0.336 0.585
Zr 0.413 0.413 0.721
Zr 0.087 0.587 0.653
Zr 0.412 0.412 0.851
Zr 0.165 0.164 0.788
Zr 0.088 0.588 0.523
Zr 0.416 0.416 0.587
Zr 0.837 0.337 0.720
Zr 0.164 0.163 0.653
Tb has 11 to 13 neighbours at 3.14–3.99 Å (uncounted ones from 4.04); Nd has 12 or 13 neighbours at 3.18–3.99 Å; Zr has 11 or 12 neighbours at 3.11–3.65 Å.

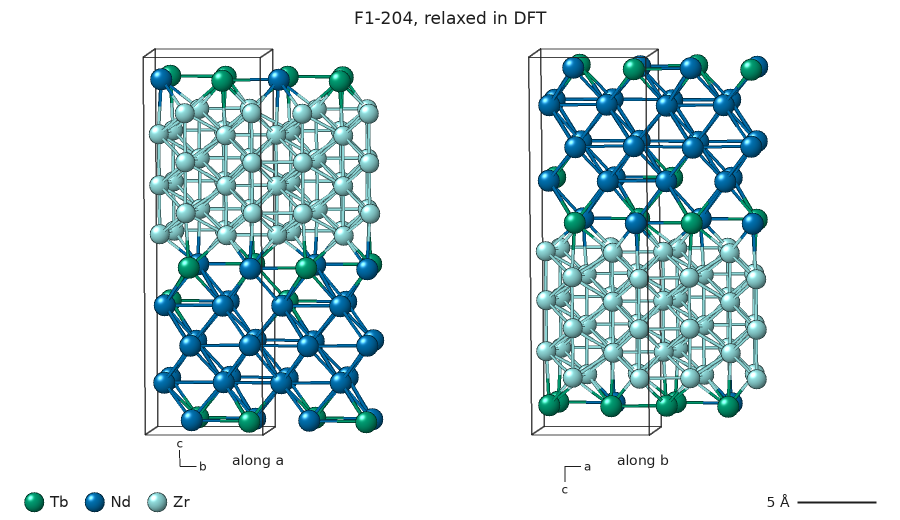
F1-204, relaxed in DFT, seen along a (left) and along b (right), with its conventional cell outlined.

Volume 28.78 Å³/atom. Energy +7.8 meV/atom above DFT's lowest, where the learned potential had +4.8 above its own lowest of these.
On the final k-mesh, 5×5×2, the largest force is 0.070 eV/Å.
It is a metal, with 1.055 states per eV and atom at the Fermi level, whose weight in the atoms' spheres is 34% Nd d, 32% Zr d, 18% Tb d, 7% Tb p and 4% Nd p.
The relaxation and the bands in r²SCAN+rVV10 took 9410 s on 16 CPU cores (AMD EPYC), not counting earlier runs of it.
The density of states per eV and atom, smeared by 0.1 eV, against the energy in eV from the Fermi level. An orbital's share counts only what lies in the atoms' spheres. Energies with no states are left out. Columns: total, Nd d, Zr s, Zr d, Tb d.
-5.6: 0.02 0.00 0.01 0.00 0.00
-5.4: 0.04 0.00 0.02 0.00 0.00
-5.2: 0.02 0.00 0.01 0.00 0.00
-5.0: 0.05 0.00 0.02 0.00 0.00
-4.8: 0.07 0.00 0.03 0.00 0.00
-4.6: 0.05 0.00 0.02 0.00 0.00
-4.4: 0.08 0.00 0.03 0.00 0.00
-4.2: 0.14 0.00 0.05 0.00 0.00
-4.0: 0.10 0.00 0.03 0.00 0.00
-3.8: 0.14 0.00 0.04 0.00 0.00
-3.6: 0.21 0.00 0.05 0.01 0.00
-3.4: 0.23 0.00 0.06 0.01 0.00
-3.2: 0.28 0.00 0.06 0.02 0.00
-3.0: 0.47 0.00 0.09 0.06 0.01
-2.8: 0.62 0.01 0.10 0.10 0.01
-2.6: 0.65 0.01 0.09 0.10 0.01
-2.4: 0.77 0.02 0.08 0.14 0.02
-2.2: 1.03 0.04 0.08 0.21 0.03
-2.0: 0.98 0.05 0.05 0.18 0.04
-1.8: 1.08 0.09 0.04 0.18 0.05
-1.6: 1.09 0.11 0.03 0.17 0.06
-1.4: 1.27 0.13 0.02 0.22 0.08
-1.2: 1.28 0.15 0.02 0.23 0.08
-1.0: 1.35 0.16 0.01 0.26 0.09
-0.8: 1.24 0.16 0.01 0.24 0.08
-0.6: 1.30 0.19 0.01 0.24 0.09
-0.4: 1.30 0.20 0.01 0.22 0.11
-0.2: 1.11 0.18 0.01 0.17 0.10
0.0: 1.02 0.17 0.01 0.16 0.09
0.2: 1.13 0.19 0.01 0.19 0.11
0.4: 1.43 0.22 0.01 0.29 0.13
0.6: 1.61 0.23 0.01 0.35 0.14
0.8: 1.54 0.22 0.01 0.34 0.13
1.0: 1.68 0.24 0.02 0.38 0.15

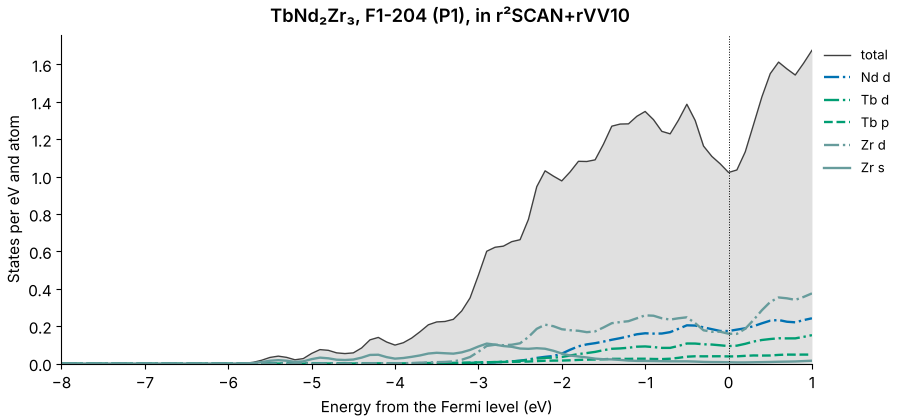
Density of states of F1-204, smeared by 0.1 eV. It is a metal. No bands along a path were calculated for this cell of 48 atoms.

F1-507, an ordering of polymorph F1, has 48 atoms in the cell that was calculated.
Its relaxation, from the learned potential's structure, with the volume in Å³/atom, the pressure in GPa, the largest force in eV/Å and the energy in meV/atom above the last step's:
27.092 +0.31 1.290 +136.51
27.637 -0.86 1.272 +134.69
27.569 -0.59 1.025 +99.88
27.592 -0.40 0.698 +74.37
27.576 -0.04 0.451 +55.35
27.715 +0.05 0.291 +43.77
27.841 +0.05 0.201 +38.37
27.919 +0.04 0.206 +34.44
27.984 +0.07 0.297 +30.66
28.048 +0.14 0.380 +27.24
28.110 +0.22 0.407 +24.37
28.181 +0.30 0.489 +21.82
28.254 +0.35 0.593 +19.29
28.327 +0.39 0.672 +16.81
28.407 +0.38 0.649 +14.51
28.486 +0.30 0.664 +12.13
28.580 +0.13 0.516 +9.06
28.580 +0.13 0.517 +9.09
28.058 +1.03 0.513 +10.31
28.591 +0.09 0.390 +5.51
28.635 0.00 0.194 +2.48
28.638 -0.04 0.101 +0.98
28.582 -0.07 0.099 +0.70
28.582 -0.03 0.072 +0.31
28.573 0.00 0.049 +0.12
28.566 0.00 0.051 +0.03
28.568 -0.02 0.023 0.00
Relaxed:
P1; a 7.591, b 7.669, c 23.602, α 89.6, β 89.8, γ 86.4
Tb 0.106 0.104 0.568
Tb 0.374 0.375 0.067
Tb 0.091 0.096 0.145
Tb 0.840 0.835 0.496
Tb 0.386 0.854 0.650
Tb 0.633 0.642 0.758
Tb 0.628 0.161 0.569
Tb 0.864 0.834 0.647
Nd 0.877 0.404 0.064
Nd 0.109 0.645 0.758
Nd 0.127 0.619 0.958
Nd 0.368 0.367 0.851
Nd 0.882 0.403 0.652
Nd 0.117 0.108 0.748
Nd 0.123 0.132 0.962
Nd 0.870 0.366 0.855
Nd 0.375 0.396 0.665
Nd 0.392 0.874 0.063
Nd 0.639 0.109 0.749
Nd 0.620 0.133 0.962
Nd 0.881 0.889 0.862
Nd 0.853 0.857 0.063
Nd 0.625 0.623 0.954
Nd 0.376 0.887 0.856
Zr 0.163 0.660 0.153
Zr 0.916 0.419 0.219
Zr 0.332 0.332 0.485
Zr 0.165 0.661 0.421
Zr 0.086 0.086 0.286
Zr 0.916 0.413 0.355
Zr 0.339 0.338 0.217
Zr 0.911 0.411 0.490
Zr 0.087 0.086 0.422
Zr 0.165 0.665 0.285
Zr 0.175 0.630 0.559
Zr 0.337 0.335 0.352
Zr 0.661 0.162 0.152
Zr 0.418 0.918 0.218
Zr 0.664 0.165 0.422
Zr 0.587 0.589 0.287
Zr 0.583 0.588 0.559
Zr 0.414 0.915 0.355
Zr 0.585 0.590 0.155
Zr 0.834 0.834 0.217
Zr 0.410 0.903 0.489
Zr 0.584 0.582 0.422
Zr 0.667 0.164 0.285
Zr 0.835 0.835 0.353
Tb has 11 to 13 neighbours at 3.16–4.09 Å (uncounted ones from 3.97); Nd has 11 to 13 neighbours at 3.23–4.12 Å (uncounted ones from 3.83); Zr has 11 or 12 neighbours at 3.06–3.83 Å.

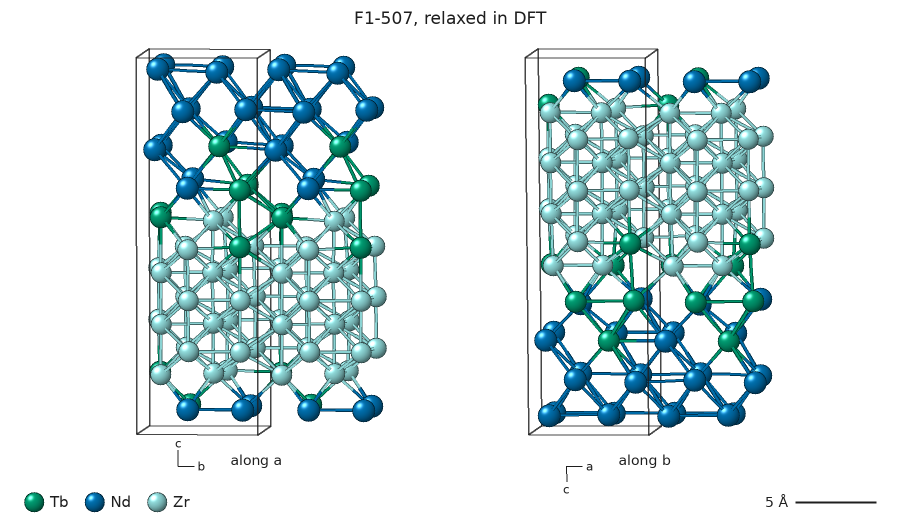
F1-507, relaxed in DFT, seen along a (left) and along b (right), with its conventional cell outlined.

Volume 28.57 Å³/atom. Energy +17.0 meV/atom above DFT's lowest, where the learned potential had +12.0 above its own lowest of these.
On the final k-mesh, 5×5×2, the largest force is 0.072 eV/Å.
It is a metal, with 1.045 states per eV and atom at the Fermi level, whose weight in the atoms' spheres is 35% Nd d, 32% Zr d, 18% Tb d, 7% Tb p and 4% Nd p.
The relaxation and the bands in r²SCAN+rVV10 took 27639 s on 16 CPU cores (AMD EPYC), not counting earlier runs of it.
The density of states per eV and atom, smeared by 0.1 eV, against the energy in eV from the Fermi level. An orbital's share counts only what lies in the atoms' spheres. Energies with no states are left out. Columns: total, Nd d, Zr s, Zr d, Tb d.
-5.6: 0.01 0.00 0.01 0.00 0.00
-5.4: 0.04 0.00 0.02 0.00 0.00
-5.2: 0.02 0.00 0.01 0.00 0.00
-5.0: 0.05 0.00 0.02 0.00 0.00
-4.8: 0.08 0.00 0.03 0.00 0.00
-4.6: 0.05 0.00 0.02 0.00 0.00
-4.4: 0.08 0.00 0.03 0.00 0.00
-4.2: 0.14 0.00 0.05 0.00 0.00
-4.0: 0.10 0.00 0.03 0.00 0.00
-3.8: 0.14 0.00 0.04 0.00 0.00
-3.6: 0.20 0.00 0.05 0.01 0.00
-3.4: 0.21 0.00 0.05 0.01 0.00
-3.2: 0.27 0.00 0.06 0.02 0.00
-3.0: 0.41 0.00 0.08 0.05 0.01
-2.8: 0.62 0.01 0.10 0.10 0.01
-2.6: 0.65 0.01 0.09 0.10 0.02
-2.4: 0.72 0.02 0.08 0.12 0.03
-2.2: 1.02 0.04 0.08 0.19 0.05
-2.0: 1.04 0.06 0.06 0.19 0.05
-1.8: 1.13 0.09 0.04 0.19 0.06
-1.6: 1.12 0.11 0.03 0.18 0.07
-1.4: 1.27 0.14 0.02 0.21 0.08
-1.2: 1.28 0.15 0.02 0.23 0.08
-1.0: 1.27 0.16 0.01 0.24 0.09
-0.8: 1.29 0.17 0.01 0.25 0.09
-0.6: 1.34 0.19 0.01 0.25 0.10
-0.4: 1.31 0.19 0.01 0.24 0.10
-0.2: 1.09 0.17 0.01 0.18 0.09
0.0: 1.02 0.18 0.01 0.16 0.09
0.2: 1.12 0.20 0.01 0.18 0.10
0.4: 1.41 0.22 0.01 0.28 0.12
0.6: 1.56 0.24 0.01 0.34 0.12
0.8: 1.60 0.24 0.01 0.36 0.13
1.0: 1.67 0.25 0.01 0.38 0.15

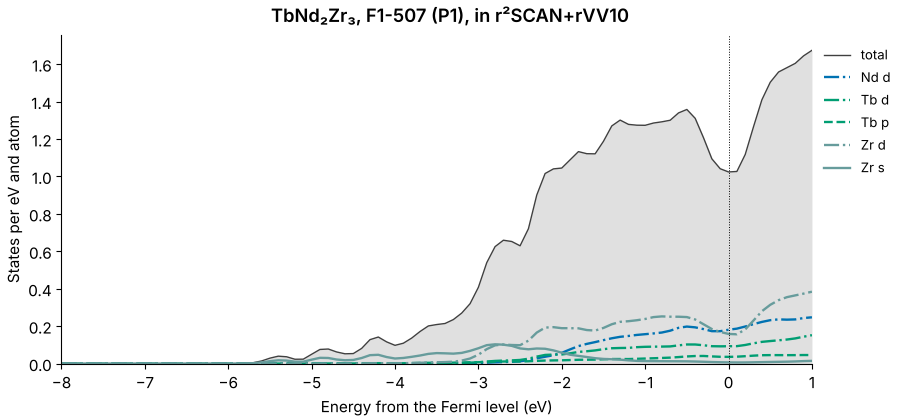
Density of states of F1-507, smeared by 0.1 eV. It is a metal. No bands along a path were calculated for this cell of 48 atoms.

F1-680, an ordering of polymorph F1, has 48 atoms in the cell that was calculated.
Its relaxation, from the learned potential's structure, with the volume in Å³/atom, the pressure in GPa, the largest force in eV/Å and the energy in meV/atom above the last step's:
27.092 +0.33 1.251 +135.08
27.637 -0.84 1.241 +133.10
27.592 -0.58 0.987 +93.82
27.614 -0.32 0.611 +65.19
27.624 -0.06 0.400 +48.58
27.781 +0.03 0.209 +37.33
27.880 +0.12 0.147 +33.28
27.959 +0.11 0.218 +30.67
28.026 +0.13 0.206 +28.45
28.026 +0.12 0.207 +28.46
28.396 -0.50 0.185 +27.82
28.531 -0.66 0.227 +25.29
28.664 -0.81 0.300 +22.65
28.779 -0.92 0.346 +20.19
28.853 -0.95 0.364 +17.88
28.903 -0.93 0.372 +15.73
28.935 -0.88 0.454 +13.68
28.963 -0.81 0.492 +11.83
28.954 -0.69 0.520 +9.62
28.926 -0.54 0.496 +7.88
28.751 -0.15 0.387 +6.19
28.577 +0.04 0.326 +5.38
28.514 +0.15 0.361 +4.09
28.575 +0.05 0.222 +2.92
28.676 -0.03 0.234 +1.70
28.575 +0.05 0.093 +0.77
28.575 +0.05 0.093 +0.77
29.150 -0.90 0.098 +2.48
28.554 +0.04 0.106 +0.23
28.569 -0.01 0.054 +0.06
28.564 -0.02 0.016 0.00
Relaxed:
P1; a 7.594, b 7.624, c 23.719, α 89.9, β 90.0, γ 86.7
Tb 0.857 0.360 0.393
Tb 0.910 0.906 0.973
Tb 0.358 0.893 0.802
Tb 0.146 0.159 0.899
Tb 0.365 0.362 0.606
Tb 0.361 0.352 0.788
Tb 0.386 0.388 0.395
Tb 0.606 0.130 0.896
Nd 0.633 0.605 0.505
Nd 0.893 0.361 0.784
Nd 0.629 0.624 0.887
Nd 0.888 0.881 0.600
Nd 0.141 0.655 0.699
Nd 0.115 0.602 0.501
Nd 0.892 0.903 0.795
Nd 0.889 0.886 0.399
Nd 0.124 0.603 0.893
Nd 0.885 0.362 0.614
Nd 0.612 0.632 0.703
Nd 0.115 0.150 0.500
Nd 0.366 0.865 0.402
Nd 0.601 0.094 0.697
Nd 0.634 0.139 0.503
Nd 0.367 0.878 0.590
Zr 0.087 0.584 0.047
Zr 0.835 0.338 0.114
Zr 0.085 0.588 0.182
Zr 0.835 0.348 0.982
Zr 0.915 0.917 0.249
Zr 0.085 0.587 0.314
Zr 0.663 0.666 0.047
Zr 0.913 0.915 0.114
Zr 0.662 0.665 0.182
Zr 0.834 0.335 0.250
Zr 0.662 0.664 0.314
Zr 0.582 0.087 0.046
Zr 0.334 0.838 0.113
Zr 0.585 0.086 0.182
Zr 0.344 0.843 0.979
Zr 0.415 0.416 0.250
Zr 0.586 0.087 0.314
Zr 0.165 0.168 0.044
Zr 0.413 0.413 0.114
Zr 0.163 0.165 0.181
Zr 0.416 0.416 0.982
Zr 0.333 0.834 0.250
Zr 0.156 0.095 0.697
Zr 0.164 0.163 0.313
Tb has 11 or 12 neighbours at 3.15–4.07 Å (uncounted ones from 4.04); Nd has 11 to 13 neighbours at 3.21–4.13 Å (uncounted ones from 4.07); Zr has 10 to 12 neighbours at 3.10–3.80 Å.

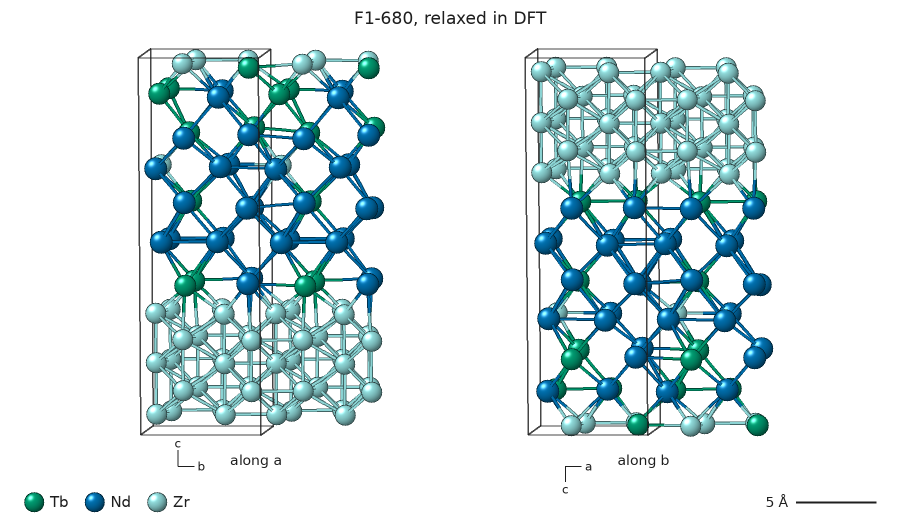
F1-680, relaxed in DFT, seen along a (left) and along b (right), with its conventional cell outlined.

Volume 28.56 Å³/atom. Energy +21.4 meV/atom above DFT's lowest, where the learned potential had +16.8 above its own lowest of these.
On the final k-mesh, 5×5×2, the largest force is 0.053 eV/Å.
It is a metal, with 1.035 states per eV and atom at the Fermi level, whose weight in the atoms' spheres is 34% Nd d, 33% Zr d, 17% Tb d, 7% Tb p and 4% Nd p.
The relaxation and the bands in r²SCAN+rVV10 took 21172 s on 16 CPU cores (AMD EPYC), not counting earlier runs of it.
The density of states per eV and atom, smeared by 0.1 eV, against the energy in eV from the Fermi level. An orbital's share counts only what lies in the atoms' spheres. Energies with no states are left out. Columns: total, Zr s, Zr d, Nd d, Tb d.
-5.6: 0.01 0.01 0.00 0.00 0.00
-5.4: 0.04 0.02 0.00 0.00 0.00
-5.2: 0.02 0.01 0.00 0.00 0.00
-5.0: 0.05 0.02 0.00 0.00 0.00
-4.8: 0.07 0.03 0.00 0.00 0.00
-4.6: 0.06 0.02 0.00 0.00 0.00
-4.4: 0.08 0.03 0.00 0.00 0.00
-4.2: 0.14 0.05 0.00 0.00 0.00
-4.0: 0.11 0.03 0.00 0.00 0.00
-3.8: 0.13 0.03 0.00 0.00 0.00
-3.6: 0.20 0.05 0.01 0.00 0.00
-3.4: 0.23 0.06 0.01 0.00 0.00
-3.2: 0.25 0.05 0.02 0.00 0.00
-3.0: 0.42 0.08 0.05 0.00 0.01
-2.8: 0.63 0.11 0.10 0.01 0.01
-2.6: 0.62 0.09 0.09 0.01 0.01
-2.4: 0.73 0.08 0.13 0.02 0.02
-2.2: 1.03 0.08 0.19 0.05 0.04
-2.0: 1.08 0.06 0.19 0.07 0.04
-1.8: 1.08 0.04 0.18 0.10 0.06
-1.6: 1.11 0.03 0.17 0.12 0.07
-1.4: 1.28 0.02 0.21 0.14 0.08
-1.2: 1.27 0.02 0.23 0.14 0.09
-1.0: 1.29 0.01 0.25 0.15 0.09
-0.8: 1.31 0.01 0.26 0.17 0.10
-0.6: 1.36 0.01 0.25 0.20 0.11
-0.4: 1.32 0.01 0.24 0.19 0.11
-0.2: 1.08 0.01 0.18 0.17 0.09
0.0: 1.00 0.01 0.16 0.17 0.09
0.2: 1.14 0.01 0.19 0.20 0.09
0.4: 1.39 0.01 0.28 0.23 0.10
0.6: 1.58 0.01 0.35 0.24 0.12
0.8: 1.58 0.01 0.37 0.23 0.13
1.0: 1.60 0.01 0.37 0.23 0.14

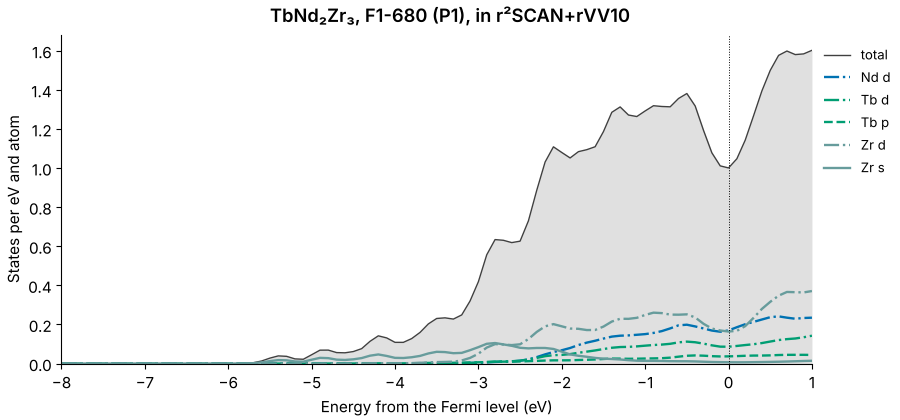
Density of states of F1-680, smeared by 0.1 eV. It is a metal. No bands along a path were calculated for this cell of 48 atoms.
